# Polymorphs under pressure: K5Mn5Se3Br9, polymorph F1

DFT here is VASP in r²SCAN+rVV10.

The nominal charges in K5Mn5Se3Br9 are K +1, Mn +2, Se -2 and Br -1.

## The polymorphs of K5Mn5Se3Br9 under pressure

Pressure favours the denser polymorph, since its free energy rises at a rate equal to its volume. All are counted from F1, which has the lowest free energy at 300 K among those calculated in DFT, though it need not have the lowest static energy. To first order, one that lies ΔF above it and differs in volume by ΔV overtakes it at P = −ΔF/ΔV, where one GPa times one Å³ is 6.2415 meV. The static energy ΔE gives a second estimate, without vibrations or the orderings' entropy.

No new runs are needed for this. A static energy is that of the polymorph's lowest state, as it was relaxed for the ranking in r²SCAN+rVV10 without a U and with spins started parallel, with no spin–orbit coupling, and a volume is the mean over its states by their shares at 300 K. The free energies are those of the polymorphs' ranking, which adds the learned potential's harmonic vibrations and the orderings' entropy to DFT's energies. A relaxation settles a volume only roughly, so a ΔV within a chosen 0.5%, here 0.148 Å³/atom, is taken to leave the crossing unresolved.

| polymorph | volume (Å³/atom) | ΔV (Å³/atom) | ΔF at 300 K (meV/atom) | static ΔE (meV/atom) | crossing at 300 K (GPa) | static crossing (GPa) |
| --- | --- | --- | --- | --- | --- | --- |
| F1 | 29.635 | 0.000 | 0.00 | 0.00 | — | — |
| S21 | 29.956 | +0.321 | +0.85 | +2.79 | none | none |
| F3 | 28.583 | -1.052 | +1.20 | +0.91 | 0.18 | 0.14 |
| S57 | 29.789 | +0.154 | +1.27 | +5.51 | none | none |
| S16 | 28.993 | -0.642 | +1.44 | +3.15 | 0.36 | 0.79 |
| F2 | 29.880 | +0.245 | +2.44 | +1.40 | none | none |
| S80 | 30.087 | +0.452 | +4.12 | +8.17 | none | none |
| S12 | 28.115 | -1.520 | +5.34 | +5.99 | 0.56 | 0.63 |
| S10 | 29.864 | +0.229 | +7.23 | +6.31 | none | none |
| S9 | 29.789 | +0.154 | +8.42 | +6.61 | none | none |
| S14 | 29.266 | -0.369 | +8.89 | +7.09 | 3.86 | 3.08 |
| S8 | 29.733 | +0.098 | +9.02 | +6.86 | unresolved | unresolved |
| S135 | 30.843 | +1.208 | +9.35 | +14.01 | none | none |
| S804 | 30.278 | +0.643 | +20.53 | +22.71 | none | none |
| S1408 | 31.087 | +1.452 | +29.07 | +34.67 | none | none |

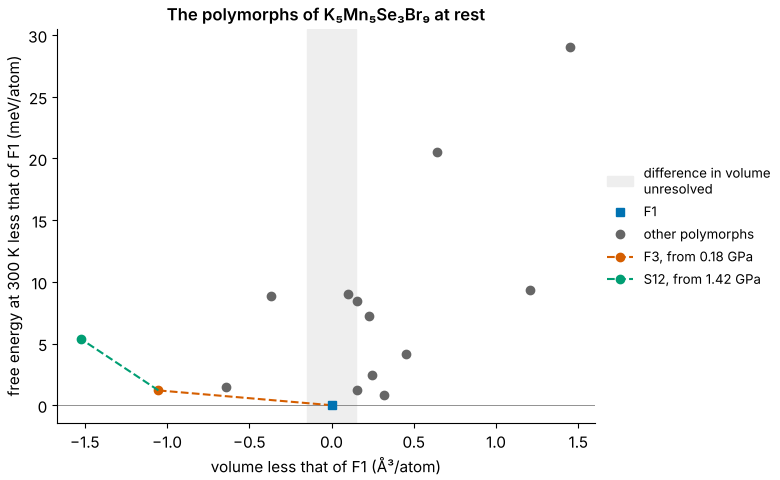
Each polymorph's free energy at 300 K against its static volume, both counted from those of F1. Pressure favours the points to the left. A dashed line leads to each polymorph that takes over, and its steepness is proportional to the pressure at which it does.

First order neglects that two polymorphs may compress differently, so it holds only at a pressure that is small beside the bulk modulus. That of F1 is 22.5 GPa, and the order is followed to a fifth of it, 4.5 GPa. At 300 K, F3 takes over from F1 at 1.20/(1.052 × 6.2415) = 0.18 GPa. Moving their difference in volume by 0.148 either way makes that 0.16 to 0.21 GPa, and each meV per atom of error in their free energies moves it by 0.15 GPa. At 300 K, S12 takes over from F3 at 4.14/(0.468 × 6.2415) = 1.42 GPa. Moving their difference in volume by 0.148 either way makes that 1.08 to 2.07 GPa, and each meV per atom of error in their free energies moves it by 0.34 GPa.

### How far to trust it

The thermal terms are the learned potential's and harmonic, which is poor for a polymorph with soft modes, and nothing here measures their error. The volumes are static ones at rest, so thermal expansion is left out. Only polymorphs that were calculated in DFT are compared, so a denser one that is high at rest would be missed, and so would decomposition into other compounds. The first-order comparison has no U, whose effect on that order wasn't calculated.
